# Thermoelectric transport: Sr2CdSi6Pb3O18, polymorph F3

The bands are VASP's, in r²SCAN, with a Hubbard U where the polymorph has one.

The nominal charges in Sr2CdSi6Pb3O18 are Sr +2, Cd +2, Si +4, Pb +2 and O -2.

## Thermoelectric transport in Sr2CdSi6Pb3O18 (F3)

The values are those of one ordering, F3-1, which stands for 97% of the polymorph at 300 K. The other orderings are left out, and so is the scattering by disorder. The bands, and any rates of scattering, are those of the calculation of the carriers.

### From the bands alone

The Seebeck coefficient S is the mean entropy that a carrier takes with it, over its charge. It depends on how the time between collisions changes with energy, and not on its size, so with few carriers, all of one kind, the bands nearly settle it. Rigid bands are filled to each doping. Two simple models show how much it hangs on the scattering: one time for all carriers, and a rate in proportion to the density of states, as sound waves give. σ/τ is the conductivity for each second of that one time. A mean S is tr(σS)/tr σ, in which each direction counts by its conductivity, so off-diagonal terms can put it outside the three entries shown. The second model's rate can turn the sign of S, which is that model's doing and no prediction. Where heat excites about as many carriers as the doping gives, electrons and holes cancel in S, which then hangs on the gap and on the ratio of their times.

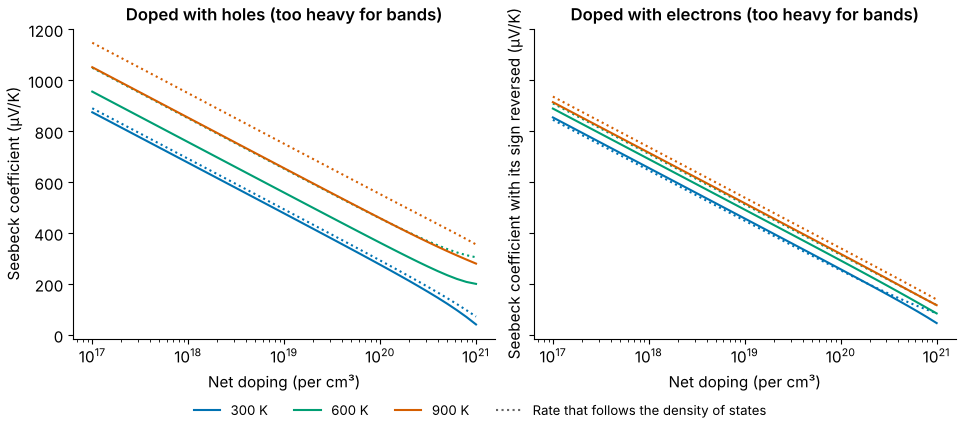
The Seebeck coefficient of Sr2CdSi6Pb3O18 (F3) from its bands alone, for grains side by side. Solid lines give every carrier the same time between collisions, and dotted ones a rate of scattering in proportion to the density of states. Where the carriers are too heavy for bands, the values are only formal.

With holes, which are too heavy for band transport, so that these are formal values, BoltzTraP2's sums give the following, with S in μV/K:

| T (K) | Net doping per cm³ | Fermi level into the band (eV) | S xx | S yy | S zz | Mean S | Mean S in the second model | σ/τ (S/(m s)) |
| --- | --- | --- | --- | --- | --- | --- | --- | --- |
| 300 | 10¹⁷ | −0.248 | +876 | +876 | +875 | +875 | +891 | 2.43×10¹³ |
| 300 | 3×10¹⁷ | −0.220 | +781 | +782 | +781 | +780 | +796 | 7.30×10¹³ |
| 300 | 10¹⁸ | −0.188 | +678 | +678 | +677 | +676 | +692 | 2.43×10¹⁴ |
| 300 | 3×10¹⁸ | −0.160 | +583 | +583 | +582 | +582 | +597 | 7.29×10¹⁴ |
| 300 | 10¹⁹ | −0.129 | +479 | +479 | +478 | +478 | +494 | 2.42×10¹⁵ |
| 300 | 3×10¹⁹ | −0.100 | +384 | +384 | +383 | +382 | +398 | 7.22×10¹⁵ |
| 300 | 10²⁰ | −0.068 | +278 | +278 | +277 | +276 | +293 | 2.34×10¹⁶ |
| 300 | 3×10²⁰ | −0.037 | +177 | +177 | +175 | +175 | +194 | 6.44×10¹⁶ |
| 300 | 10²¹ | +0.005 | +47 | +46 | +41 | +42 | +73 | 1.47×10¹⁷ |
| 600 | 10¹⁷ | −0.510 | +1000 | +959 | +942 | +956 | +1049 | 1.54×10¹³ |
| 600 | 3×10¹⁷ | −0.453 | +905 | +864 | +848 | +861 | +955 | 4.61×10¹³ |
| 600 | 10¹⁸ | −0.391 | +801 | +761 | +744 | +758 | +851 | 1.54×10¹⁴ |
| 600 | 3×10¹⁸ | −0.334 | +707 | +666 | +649 | +663 | +756 | 4.61×10¹⁴ |
| 600 | 10¹⁹ | −0.272 | +603 | +562 | +545 | +559 | +653 | 1.53×10¹⁵ |
| 600 | 3×10¹⁹ | −0.214 | +509 | +468 | +451 | +465 | +559 | 4.58×10¹⁵ |
| 600 | 10²⁰ | −0.151 | +408 | +365 | +348 | +363 | +458 | 1.50×10¹⁶ |
| 600 | 3×10²⁰ | −0.089 | +321 | +274 | +255 | +273 | +372 | 4.30×10¹⁶ |
| 600 | 10²¹ | −0.008 | +256 | +190 | +167 | +201 | +305 | 1.25×10¹⁷ |
| 900 | 10¹⁷ | −0.777 | +1092 | +1023 | +1022 | +1052 | +1148 | 1.77×10¹³ |
| 900 | 3×10¹⁷ | −0.692 | +997 | +928 | +927 | +957 | +1053 | 5.32×10¹³ |
| 900 | 10¹⁸ | −0.598 | +893 | +824 | +824 | +853 | +950 | 1.77×10¹⁴ |
| 900 | 3×10¹⁸ | −0.513 | +799 | +730 | +729 | +759 | +855 | 5.32×10¹⁴ |
| 900 | 10¹⁹ | −0.420 | +695 | +626 | +625 | +655 | +751 | 1.77×10¹⁵ |
| 900 | 3×10¹⁹ | −0.334 | +601 | +532 | +531 | +561 | +657 | 5.32×10¹⁵ |
| 900 | 10²⁰ | −0.239 | +498 | +429 | +428 | +459 | +553 | 1.78×10¹⁶ |
| 900 | 3×10²⁰ | −0.148 | +406 | +336 | +337 | +369 | +460 | 5.36×10¹⁶ |
| 900 | 10²¹ | −0.032 | +309 | +240 | +249 | +281 | +356 | 1.91×10¹⁷ |

With four different tenths of the k-points left out of the fit, the mean S at 300 K and 10¹⁹ holes per cm³ is +477.2, +477.4, +477.9 and +477.8.

With electrons, which are too heavy for band transport, so that these are formal values, BoltzTraP2's sums give the following, with S in μV/K:

| T (K) | Net doping per cm³ | Fermi level into the band (eV) | S xx | S yy | S zz | Mean S | Mean S in the second model | σ/τ (S/(m s)) |
| --- | --- | --- | --- | --- | --- | --- | --- | --- |
| 300 | 10¹⁷ | −0.211 | −860 | −849 | −857 | −855 | −845 | 6.86×10¹⁴ |
| 300 | 3×10¹⁷ | −0.183 | −765 | −755 | −762 | −760 | −751 | 2.06×10¹⁵ |
| 300 | 10¹⁸ | −0.152 | −662 | −651 | −658 | −656 | −647 | 6.86×10¹⁵ |
| 300 | 3×10¹⁸ | −0.123 | −567 | −556 | −564 | −561 | −552 | 2.06×10¹⁶ |
| 300 | 10¹⁹ | −0.092 | −463 | −452 | −460 | −458 | −449 | 6.84×10¹⁶ |
| 300 | 3×10¹⁹ | −0.063 | −369 | −357 | −365 | −363 | −355 | 2.03×10¹⁷ |
| 300 | 10²⁰ | −0.030 | −264 | −252 | −261 | −258 | −254 | 6.59×10¹⁷ |
| 300 | 3×10²⁰ | +0.004 | −169 | −152 | −166 | −161 | −167 | 1.81×10¹⁸ |
| 300 | 10²¹ | +0.056 | −56 | −24 | −53 | −47 | −86 | 4.29×10¹⁸ |
| 600 | 10¹⁷ | −0.465 | −892 | −880 | −897 | −889 | −910 | 4.37×10¹⁴ |
| 600 | 3×10¹⁷ | −0.408 | −798 | −785 | −802 | −795 | −815 | 1.31×10¹⁵ |
| 600 | 10¹⁸ | −0.345 | −694 | −681 | −698 | −691 | −711 | 4.37×10¹⁵ |
| 600 | 3×10¹⁸ | −0.289 | −599 | −587 | −603 | −596 | −617 | 1.31×10¹⁶ |
| 600 | 10¹⁹ | −0.226 | −495 | −483 | −500 | −492 | −513 | 4.36×10¹⁶ |
| 600 | 3×10¹⁹ | −0.169 | −400 | −388 | −405 | −397 | −418 | 1.30×10¹⁷ |
| 600 | 10²⁰ | −0.104 | −295 | −283 | −300 | −293 | −315 | 4.23×10¹⁷ |
| 600 | 3×10²⁰ | −0.042 | −198 | −185 | −204 | −196 | −221 | 1.19×10¹⁸ |
| 600 | 10²¹ | +0.046 | −82 | −74 | −95 | −85 | −117 | 3.07×10¹⁸ |
| 900 | 10¹⁷ | −0.726 | −911 | −908 | −923 | −915 | −936 | 3.35×10¹⁴ |
| 900 | 3×10¹⁷ | −0.641 | −816 | −814 | −829 | −820 | −842 | 1.01×10¹⁵ |
| 900 | 10¹⁸ | −0.548 | −712 | −710 | −725 | −716 | −738 | 3.35×10¹⁵ |
| 900 | 3×10¹⁸ | −0.462 | −617 | −615 | −630 | −621 | −643 | 1.00×10¹⁶ |
| 900 | 10¹⁹ | −0.369 | −514 | −511 | −527 | −518 | −540 | 3.34×10¹⁶ |
| 900 | 3×10¹⁹ | −0.283 | −419 | −417 | −432 | −423 | −445 | 9.98×10¹⁶ |
| 900 | 10²⁰ | −0.187 | −314 | −312 | −328 | −319 | −341 | 3.27×10¹⁷ |
| 900 | 3×10²⁰ | −0.095 | −217 | −217 | −232 | −223 | −246 | 9.31×10¹⁷ |
| 900 | 10²¹ | +0.026 | −106 | −115 | −128 | −118 | −140 | 2.58×10¹⁸ |

With four different tenths of the k-points left out of the fit, the mean S at 300 K and 10¹⁹ electrons per cm³ is −457.4, −456.5, −457.5 and −457.5.

### Limits

The error bar on a Seebeck coefficient from the bands alone is its largest change when a tenth of the k-points is left out of the fit. That covers the sampling alone, and not the functional or the model. Spin–orbit coupling is left out of F3-1, though heavy elements make up much of a band edge in the run that relaxed the cell, so that side's mass is uncertain. No power factor is given for holes. The holes' conductivity mass is over 3 electron masses, so they would go only about an atomic spacing between collisions, and band transport doesn't describe them. No power factor is given for electrons. The electrons' conductivity mass is over 3 electron masses, so they would go only about an atomic spacing between collisions, and band transport doesn't describe them. The holes are so heavy that they may hop, and the Seebeck coefficient of a band then doesn't apply. The electrons are so heavy that they may hop, and the Seebeck coefficient of a band then doesn't apply. The bands are taken as rigid, and as they are at 0 K. Whether the crystal can be doped so far, or survives these temperatures, isn't decided here.
